# Powder patterns and thermal motion: Li5H2NO2, polymorph S26

DFT here is VASP in r²SCAN+rVV10.

The nominal charges in Li5H2NO2 are Li +1, H +1, N -3 and O -2.

The phonons here are calculated in the learned interatomic potential that was used for the structure search.

A powder pattern is how a laboratory would recognise the phase. The lines' places follow from the cell by Bragg's law, λ = 2d sin θ, and their strengths from the structure factor F = Σ f·exp(−2π² g·U·g)·exp(2πi g·r), summed over the atoms. Here g is the reciprocal vector of length 1/d, r an atom's place, U its tensor of mean square displacements, and f its scattering strength. For X-rays f starts at the atomic number and falls with sin θ/λ, and for neutrons it's a fixed length, which doesn't grow with the atomic number. Both come from standard tables for neutral, natural atoms. The wavelength is set to λ = 1.5406 Å (copper Kα₁) throughout.

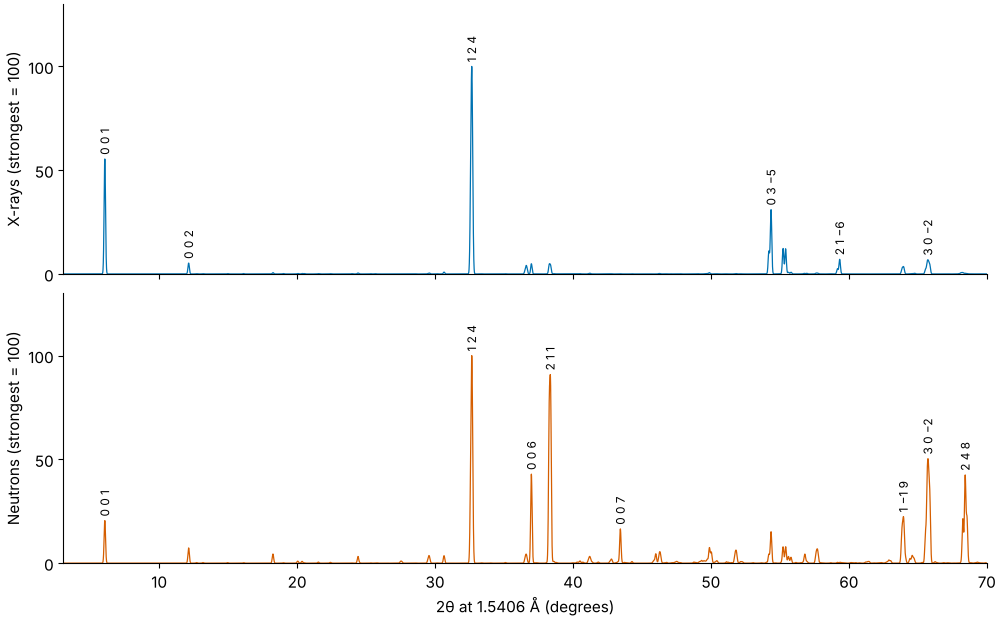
The calculated powder pattern of S26, for X-rays (top) and neutrons (bottom). Lines are given a full width of 0.12°, and some strong peaks are labelled, in the conventional cell of S26, by the reflection that adds the most at their top.

## Polymorph S26

DFT's static cell, in P1, has a = 4.627, b = 7.331 and c = 14.805 Å, with α = 78.6°, β = 81.1° and γ = 71.9°. The thermal strain comes from the learned potential's phonons in twelve strained cells. To first order it is the elastic compliance times Σ E·γ/V, where E is a mode's energy with its zero-point part, γ its Grüneisen tensor and V the volume. At 300 K that gives 1.31%, 1.23% and 0.98% along a, b and c. The cell then has a = 4.687, b = 7.421 and c = 14.950 Å, with α = 78.4°, β = 81.0° and γ = 71.8°, which is 3.4% larger in volume. The fractional coordinates are left as DFT's.

### Thermal motion

An atom of mass m has U = Σ E·e·e*/(m·ω²), averaged over the mesh's wave vectors and summed over the branches, where E is a mode's energy with its zero-point part and e the atom's part of its eigenvector. These come from the learned potential's harmonic phonons, on a mesh of 12×8×4. A finite mesh misses a little of the longest waves' motion. At 300 K the distinct sites have the following, in Å², with B = 8π²U for the mean.

| Element and Wyckoff letter | x | y | z | Least U | Middle | Greatest | Mean U | B |
| --- | --- | --- | --- | --- | --- | --- | --- | --- |
| H a | 0.9098 | 0.2962 | 0.4537 | 0.0160 | 0.0429 | 0.1175 | 0.0588 | 4.64 |
| H a | 0.8535 | 0.8425 | 0.5580 | 0.0131 | 0.0410 | 0.0463 | 0.0334 | 2.64 |
| H a | 0.0803 | 0.5631 | 0.4403 | 0.0137 | 0.0652 | 0.3791 | 0.1527 | 12.05 |
| H a | 0.8125 | 0.5519 | 0.5628 | 0.0124 | 0.0360 | 0.1168 | 0.0550 | 4.35 |
| H a | 0.7785 | 0.8976 | 0.4204 | 0.0147 | 0.0380 | 0.1286 | 0.0605 | 4.77 |
| H a | 0.6256 | 0.4051 | 0.5623 | 0.0124 | 0.0359 | 0.1155 | 0.0546 | 4.31 |
| H a | 0.7556 | 0.1551 | 0.4202 | 0.0147 | 0.0382 | 0.1301 | 0.0610 | 4.82 |
| H a | 0.5827 | 0.1202 | 0.5580 | 0.0131 | 0.0411 | 0.0460 | 0.0334 | 2.64 |
| H a | 0.4380 | 0.4765 | 0.4408 | 0.0137 | 0.0660 | 0.3677 | 0.1491 | 11.77 |
| H a | 0.2405 | 0.2506 | 0.5603 | 0.0134 | 0.0364 | 0.0550 | 0.0349 | 2.76 |
| H a | 0.6023 | 0.7340 | 0.4533 | 0.0161 | 0.0424 | 0.1164 | 0.0583 | 4.60 |
| H a | 0.1938 | 0.7100 | 0.5591 | 0.0135 | 0.0364 | 0.0551 | 0.0350 | 2.76 |
| Li a | 0.8346 | 0.6006 | 0.6893 | 0.0097 | 0.0106 | 0.0116 | 0.0106 | 0.84 |
| Li a | 0.1280 | 0.3974 | 0.3148 | 0.0099 | 0.0114 | 0.0124 | 0.0112 | 0.89 |
| Li a | 0.0330 | 0.7813 | 0.1560 | 0.0096 | 0.0101 | 0.0123 | 0.0107 | 0.84 |
| Li a | 0.7902 | 0.5499 | 0.8451 | 0.0089 | 0.0103 | 0.0119 | 0.0104 | 0.82 |
| Li a | 0.9701 | 0.7518 | 0.3119 | 0.0091 | 0.0140 | 0.0246 | 0.0159 | 1.26 |
| Li a | 0.1767 | 0.4484 | 0.1585 | 0.0087 | 0.0099 | 0.0109 | 0.0098 | 0.78 |
| Li a | 0.9560 | 0.2160 | 0.8479 | 0.0087 | 0.0114 | 0.0119 | 0.0107 | 0.84 |
| Li a | 0.0181 | 0.2681 | 0.6882 | 0.0098 | 0.0100 | 0.0135 | 0.0111 | 0.88 |
| Li a | 0.2392 | 0.4975 | 0.0019 | 0.0090 | 0.0100 | 0.0110 | 0.0100 | 0.79 |
| Li a | 0.7398 | 0.4974 | 0.0012 | 0.0091 | 0.0101 | 0.0111 | 0.0101 | 0.80 |
| Li a | 0.5151 | 0.2734 | 0.6895 | 0.0097 | 0.0106 | 0.0116 | 0.0106 | 0.84 |
| Li a | 0.2419 | 0.0011 | 0.4943 | 0.0126 | 0.0147 | 0.0219 | 0.0164 | 1.30 |
| Li a | 0.6764 | 0.4473 | 0.1568 | 0.0095 | 0.0102 | 0.0123 | 0.0107 | 0.84 |
| Li a | 0.4559 | 0.2168 | 0.8455 | 0.0088 | 0.0103 | 0.0121 | 0.0104 | 0.82 |
| Li a | 0.6362 | 0.3740 | 0.3123 | 0.0091 | 0.0139 | 0.0252 | 0.0160 | 1.27 |
| Li a | 0.8487 | 0.1068 | 0.1810 | 0.0077 | 0.0173 | 0.0205 | 0.0152 | 1.20 |
| Li a | 0.6239 | 0.8837 | 0.8445 | 0.0090 | 0.0106 | 0.0114 | 0.0103 | 0.82 |
| Li a | 0.6762 | 0.9376 | 0.6872 | 0.0099 | 0.0112 | 0.0123 | 0.0112 | 0.88 |
| Li a | 0.9042 | 0.1617 | 0.0100 | 0.0080 | 0.0124 | 0.0133 | 0.0112 | 0.89 |
| Li a | 0.4063 | 0.1637 | 0.0025 | 0.0096 | 0.0103 | 0.0114 | 0.0104 | 0.82 |
| Li a | 0.1786 | 0.9404 | 0.6788 | 0.0089 | 0.0110 | 0.0117 | 0.0105 | 0.83 |
| Li a | 0.4763 | 0.7262 | 0.3147 | 0.0099 | 0.0114 | 0.0123 | 0.0112 | 0.88 |
| Li a | 0.3563 | 0.1129 | 0.1584 | 0.0092 | 0.0098 | 0.0117 | 0.0102 | 0.81 |
| Li a | 0.1248 | 0.8855 | 0.8411 | 0.0094 | 0.0101 | 0.0104 | 0.0100 | 0.79 |
| Li a | 0.3016 | 0.0607 | 0.3179 | 0.0102 | 0.0107 | 0.0180 | 0.0130 | 1.03 |
| Li a | 0.5322 | 0.7786 | 0.1583 | 0.0087 | 0.0099 | 0.0110 | 0.0098 | 0.78 |
| Li a | 0.2900 | 0.5509 | 0.8445 | 0.0091 | 0.0106 | 0.0112 | 0.0103 | 0.81 |
| Li a | 0.3324 | 0.6070 | 0.6864 | 0.0098 | 0.0103 | 0.0135 | 0.0112 | 0.88 |
| Li a | 0.5726 | 0.8308 | 0.0018 | 0.0090 | 0.0100 | 0.0110 | 0.0100 | 0.79 |
| Li a | 0.0728 | 0.8325 | 0.9995 | 0.0093 | 0.0102 | 0.0105 | 0.0100 | 0.79 |
| N a | 0.7031 | 0.4638 | 0.6072 | 0.0079 | 0.0084 | 0.0106 | 0.0090 | 0.71 |
| N a | 0.2748 | 0.5351 | 0.3959 | 0.0095 | 0.0096 | 0.0114 | 0.0102 | 0.80 |
| N a | 0.3803 | 0.1351 | 0.5991 | 0.0085 | 0.0090 | 0.0095 | 0.0090 | 0.71 |
| N a | 0.9453 | 0.2026 | 0.4076 | 0.0096 | 0.0110 | 0.0149 | 0.0118 | 0.93 |
| N a | 0.0299 | 0.7989 | 0.5987 | 0.0085 | 0.0090 | 0.0095 | 0.0090 | 0.71 |
| N a | 0.5970 | 0.8588 | 0.4076 | 0.0096 | 0.0110 | 0.0149 | 0.0118 | 0.93 |
| O a | 0.3814 | 0.6402 | 0.0757 | 0.0055 | 0.0058 | 0.0062 | 0.0058 | 0.46 |
| O a | 0.5977 | 0.3589 | 0.9201 | 0.0056 | 0.0058 | 0.0065 | 0.0060 | 0.47 |
| O a | 0.1504 | 0.4119 | 0.7633 | 0.0060 | 0.0062 | 0.0071 | 0.0064 | 0.51 |
| O a | 0.8279 | 0.5873 | 0.2374 | 0.0056 | 0.0072 | 0.0073 | 0.0067 | 0.53 |
| O a | 0.0446 | 0.3087 | 0.0786 | 0.0056 | 0.0058 | 0.0071 | 0.0062 | 0.49 |
| O a | 0.2676 | 0.0250 | 0.9197 | 0.0056 | 0.0058 | 0.0066 | 0.0060 | 0.47 |
| O a | 0.8214 | 0.0774 | 0.7608 | 0.0060 | 0.0063 | 0.0072 | 0.0065 | 0.51 |
| O a | 0.4699 | 0.2645 | 0.2342 | 0.0060 | 0.0067 | 0.0071 | 0.0066 | 0.52 |
| O a | 0.7170 | 0.9698 | 0.0780 | 0.0056 | 0.0058 | 0.0071 | 0.0062 | 0.49 |
| O a | 0.9324 | 0.6926 | 0.9186 | 0.0056 | 0.0058 | 0.0064 | 0.0059 | 0.47 |
| O a | 0.4814 | 0.7477 | 0.7603 | 0.0059 | 0.0063 | 0.0071 | 0.0065 | 0.51 |
| O a | 0.1893 | 0.9122 | 0.2340 | 0.0060 | 0.0066 | 0.0071 | 0.0066 | 0.52 |

| T (K) | Mean U of H | Mean U of Li | Mean U of N | Mean U of O |
| --- | --- | --- | --- | --- |
| 0 | 0.0275 | 0.0063 | 0.0044 | 0.0032 |
| 100 | 0.0352 | 0.0070 | 0.0052 | 0.0036 |
| 200 | 0.0493 | 0.0088 | 0.0074 | 0.0048 |
| 300 | 0.0656 | 0.0113 | 0.0101 | 0.0063 |
| 400 | 0.0828 | 0.0141 | 0.0130 | 0.0079 |
| 600 | 0.1187 | 0.0200 | 0.0189 | 0.0114 |
| 900 | 0.1738 | 0.0292 | 0.0280 | 0.0167 |

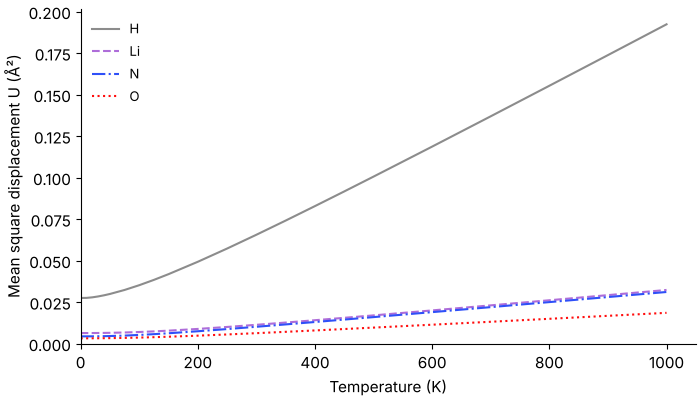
The harmonic mean square displacement along one direction in S26, averaged over directions and over each element's atoms. What remains at 0 K is zero-point motion.

### The strongest X-ray line, worked through

For 0 0 1, d = 14.5722 Å, so 2θ = 6.06° and sin θ/λ = 0.0343 per Å. Each element's sum is over its atoms in the calculated cell of 60, and holds their phases and thermal factors.

| Element | f (electrons) | Sum, real part | Imaginary part |
| --- | --- | --- | --- |
| H | 0.98 | −11.067 | 0.048 |
| Li | 2.85 | 7.226 | −0.668 |
| N | 6.89 | −4.870 | −0.083 |
| O | 7.90 | 5.767 | −0.056 |

Adding f times each sum gives |F| = 22.0 electrons. The line's strength is |F|² times the number of equivalent reflections, 2, times the Lorentz and polarisation factor (1 + cos²2θ)/(sin²θ·cos θ) = 712.8. Neutrons have the same form without the factor 1 + cos²2θ.

### Lines

From 2θ = 3.1° to 70°, 92 distinct reflections reach 1% of the strongest for X-rays or for neutrons. Reflections that overlap are listed apart.

| h k l | d (Å) | 2θ (°) | Equivalents | X-ray F (electrons) | X-ray strength (strongest = 100) | Neutron F (fm) | Neutron strength (strongest = 100) |
| --- | --- | --- | --- | --- | --- | --- | --- |
| 0 0 1 | 14.5722 | 6.06 | 2 | 22.0 | 100.0 | 15.5 | 26.7 |
| 0 0 2 | 7.2861 | 12.14 | 2 | 13.6 | 9.5 | 18.5 | 9.5 |
| 0 0 3 | 4.8574 | 18.25 | 2 | 7.2 | 1.2 | 21.5 | 5.7 |
| 0 0 4 | 3.6430 | 24.41 | 2 | 8.2 | 0.8 | 24.4 | 4.2 |
| −1 1 2 | 3.0264 | 29.49 | 2 | 4.9 | 0.2 | 18.7 | 1.7 |
| 1 −1 2 | 3.0214 | 29.54 | 2 | 4.1 | 0.1 | 17.8 | 1.6 |
| 1 2 3 | 3.0181 | 29.57 | 2 | 6.2 | 0.3 | 18.4 | 1.7 |
| 1 2 −1 | 3.0143 | 29.61 | 2 | 7.0 | 0.4 | 18.9 | 1.8 |
| 0 0 5 | 2.9144 | 30.65 | 2 | 14.7 | 1.6 | 32.0 | 4.7 |
| −1 1 3 | 2.7458 | 32.59 | 2 | 97.6 | 62.8 | 104.2 | 44.4 |
| 1 −1 3 | 2.7402 | 32.65 | 2 | 97.8 | 62.7 | 104.5 | 44.5 |
| 1 2 4 | 2.7394 | 32.66 | 2 | 97.9 | 62.8 | 106.4 | 46.1 |
| 1 2 −2 | 2.7351 | 32.72 | 2 | 97.4 | 62.0 | 105.9 | 45.5 |
| −1 1 4 | 2.4580 | 36.53 | 2 | 21.2 | 2.3 | 27.7 | 2.5 |
| 1 2 5 | 2.4533 | 36.60 | 2 | 23.9 | 2.9 | 22.1 | 1.6 |
| 1 −1 4 | 2.4527 | 36.61 | 2 | 20.4 | 2.1 | 26.6 | 2.3 |
| 1 2 −3 | 2.4492 | 36.66 | 2 | 24.7 | 3.1 | 23.7 | 1.8 |
| 0 0 6 | 2.4287 | 36.98 | 2 | 42.2 | 8.9 | 131.4 | 55.9 |
| 0 3 1 | 2.3495 | 38.28 | 2 | 40.4 | 7.5 | 170.0 | 88.0 |
| 2 1 1 | 2.3436 | 38.38 | 2 | 38.1 | 6.7 | 181.7 | 100.0 |
| −1 1 5 | 2.1937 | 41.12 | 2 | 5.8 | 0.1 | 24.2 | 1.6 |
| 1 2 6 | 2.1902 | 41.18 | 2 | 9.0 | 0.3 | 22.4 | 1.3 |
| 1 −1 5 | 2.1889 | 41.21 | 2 | 5.6 | 0.1 | 24.2 | 1.6 |
| 1 2 −4 | 2.1865 | 41.25 | 2 | 9.0 | 0.3 | 23.0 | 1.4 |
| 0 0 7 | 2.0817 | 43.43 | 2 | 6.8 | 0.2 | 94.1 | 21.5 |
| 0 3 5 | 1.9770 | 45.86 | 2 | 1.0 | 0.0 | 26.4 | 1.5 |
| 0 3 −3 | 1.9720 | 45.99 | 2 | 0.6 | 0.0 | 26.9 | 1.6 |
| 2 1 −3 | 1.9713 | 46.00 | 2 | 0.4 | 0.0 | 32.3 | 2.3 |
| 2 1 5 | 1.9707 | 46.02 | 2 | 0.7 | 0.0 | 31.5 | 2.2 |
| −1 1 6 | 1.9630 | 46.21 | 2 | 7.6 | 0.2 | 24.6 | 1.3 |
| 1 2 7 | 1.9604 | 46.27 | 2 | 2.9 | 0.0 | 37.6 | 3.1 |
| 1 −1 6 | 1.9589 | 46.31 | 2 | 7.5 | 0.2 | 24.6 | 1.3 |
| 1 2 −5 | 1.9573 | 46.35 | 2 | 2.7 | 0.0 | 38.1 | 3.2 |
| 1 4 2 | 1.8468 | 49.30 | 2 | 4.0 | 0.0 | 23.7 | 1.1 |
| 1 4 1 | 1.8413 | 49.46 | 2 | 4.0 | 0.0 | 23.2 | 1.0 |
| 0 3 6 | 1.8316 | 49.74 | 2 | 12.1 | 0.4 | 34.6 | 2.3 |
| 0 3 −4 | 1.8267 | 49.88 | 2 | 12.5 | 0.4 | 34.3 | 2.3 |
| 2 1 −4 | 1.8267 | 49.88 | 2 | 12.2 | 0.4 | 43.1 | 3.6 |
| 2 1 6 | 1.8260 | 49.90 | 2 | 10.3 | 0.3 | 42.8 | 3.5 |
| 0 0 8 | 1.8215 | 50.03 | 2 | 2.6 | 0.0 | 57.2 | 6.2 |
| −1 1 7 | 1.7660 | 51.72 | 2 | 5.2 | 0.1 | 38.2 | 2.6 |
| 1 2 8 | 1.7641 | 51.78 | 2 | 4.7 | 0.1 | 42.2 | 3.2 |
| 1 −1 7 | 1.7625 | 51.83 | 2 | 5.0 | 0.1 | 38.1 | 2.6 |
| 1 2 −6 | 1.7614 | 51.87 | 2 | 4.9 | 0.1 | 42.5 | 3.3 |
| 0 3 7 | 1.6910 | 54.20 | 2 | 95.8 | 19.4 | 54.5 | 5.0 |
| 2 1 −5 | 1.6868 | 54.35 | 2 | 93.9 | 18.5 | 66.3 | 7.3 |
| 0 3 −5 | 1.6863 | 54.36 | 2 | 95.5 | 19.1 | 54.4 | 4.9 |
| 2 1 7 | 1.6862 | 54.37 | 2 | 95.1 | 19.0 | 67.1 | 7.5 |
| 2 −2 0 | 1.6618 | 55.23 | 2 | 104.4 | 22.1 | 79.2 | 10.2 |
| 2 4 2 | 1.6567 | 55.41 | 2 | 104.3 | 21.9 | 78.8 | 10.0 |
| −2 2 1 | 1.6515 | 55.60 | 2 | 20.4 | 0.8 | 35.8 | 2.1 |
| 2 −2 1 | 1.6507 | 55.63 | 2 | 18.5 | 0.7 | 36.9 | 2.2 |
| 2 4 3 | 1.6464 | 55.79 | 2 | 18.5 | 0.7 | 34.9 | 1.9 |
| 2 4 1 | 1.6458 | 55.81 | 2 | 20.9 | 0.9 | 33.9 | 1.8 |
| 0 0 9 | 1.6191 | 56.82 | 2 | 2.2 | 0.0 | 53.4 | 4.4 |
| −1 1 8 | 1.5988 | 57.60 | 2 | 13.3 | 0.3 | 46.6 | 3.3 |
| 1 2 9 | 1.5974 | 57.66 | 2 | 12.5 | 0.3 | 51.1 | 4.0 |
| 1 −1 8 | 1.5959 | 57.72 | 2 | 12.9 | 0.3 | 46.4 | 3.3 |
| 1 2 −7 | 1.5951 | 57.75 | 2 | 12.9 | 0.3 | 51.3 | 4.0 |
| 0 3 8 | 1.5602 | 59.17 | 2 | 49.6 | 4.3 | 13.7 | 0.3 |
| 2 1 −6 | 1.5567 | 59.32 | 2 | 51.5 | 4.6 | 5.8 | 0.0 |
| 2 1 8 | 1.5561 | 59.34 | 2 | 49.6 | 4.2 | 7.1 | 0.1 |
| 0 3 −6 | 1.5560 | 59.35 | 2 | 49.7 | 4.3 | 13.6 | 0.3 |
| −1 4 3 | 1.4577 | 63.80 | 2 | 2.1 | 0.0 | 30.6 | 1.2 |
| 0 0 10 | 1.4572 | 63.82 | 2 | 9.5 | 0.1 | 52.3 | 3.6 |
| −1 1 9 | 1.4568 | 63.84 | 2 | 43.5 | 2.8 | 83.7 | 9.1 |
| 1 −4 1 | 1.4561 | 63.88 | 2 | 1.0 | 0.0 | 29.9 | 1.2 |
| 1 2 10 | 1.4557 | 63.90 | 2 | 43.0 | 2.7 | 88.2 | 10.1 |
| 1 5 4 | 1.4551 | 63.93 | 2 | 0.5 | 0.0 | 32.9 | 1.4 |
| 3 0 −1 | 1.4544 | 63.96 | 2 | 1.5 | 0.0 | 38.8 | 2.0 |
| 1 −1 9 | 1.4543 | 63.96 | 2 | 43.9 | 2.8 | 84.6 | 9.3 |
| 1 2 −8 | 1.4538 | 63.99 | 2 | 42.6 | 2.6 | 87.0 | 9.8 |
| 3 0 3 | 1.4538 | 63.99 | 2 | 1.0 | 0.0 | 35.9 | 1.7 |
| 1 5 0 | 1.4536 | 64.00 | 2 | 1.3 | 0.0 | 34.0 | 1.5 |
| 3 3 4 | 1.4517 | 64.09 | 2 | 1.5 | 0.0 | 34.3 | 1.5 |
| 3 3 0 | 1.4514 | 64.11 | 2 | 0.6 | 0.0 | 37.1 | 1.8 |
| −2 2 5 | 1.4450 | 64.43 | 2 | 5.5 | 0.0 | 44.5 | 2.5 |
| 2 −2 5 | 1.4423 | 64.56 | 2 | 5.4 | 0.0 | 42.0 | 2.3 |
| 2 4 7 | 1.4413 | 64.61 | 2 | 5.9 | 0.1 | 44.0 | 2.5 |
| 2 4 −3 | 1.4392 | 64.72 | 2 | 5.6 | 0.0 | 46.7 | 2.8 |
| −1 4 4 | 1.4229 | 65.55 | 2 | 51.9 | 3.7 | 118.6 | 17.7 |
| 1 −4 2 | 1.4207 | 65.66 | 2 | 51.8 | 3.7 | 118.8 | 17.7 |
| 1 5 5 | 1.4204 | 65.68 | 2 | 51.5 | 3.7 | 121.6 | 18.5 |
| 3 0 −2 | 1.4197 | 65.72 | 2 | 50.6 | 3.5 | 126.7 | 20.1 |
| 3 0 4 | 1.4187 | 65.77 | 2 | 51.1 | 3.6 | 127.3 | 20.2 |
| 1 5 −1 | 1.4184 | 65.78 | 2 | 51.4 | 3.6 | 120.9 | 18.2 |
| 3 3 5 | 1.4170 | 65.86 | 2 | 51.2 | 3.6 | 124.6 | 19.3 |
| 3 3 −1 | 1.4166 | 65.88 | 2 | 50.9 | 3.5 | 123.4 | 19.0 |
| −2 2 6 | 1.3729 | 68.26 | 2 | 14.5 | 0.3 | 151.9 | 27.3 |
| 2 −2 6 | 1.3701 | 68.42 | 2 | 14.7 | 0.3 | 152.8 | 27.6 |
| 2 4 8 | 1.3697 | 68.44 | 2 | 15.3 | 0.3 | 154.1 | 28.1 |
| 2 4 −4 | 1.3676 | 68.56 | 2 | 15.2 | 0.3 | 151.9 | 27.2 |

## Limits

As a test, six supercells were drawn from the harmonic phonons' own distribution of displacements, with zero-point motion. This is the rms force that the harmonic constants miss in them, as a share of the whole, at the first of 100, 300 and 600 K where it passes 40%. The test's supercell is smaller than the phonons', and has harmonic constants of its own. A large share need not shift an element's mean frequency much.

| T (K) | All atoms of S26 | H | Li | N | O |
| --- | --- | --- | --- | --- | --- |
| 100 | 57% | 62% | 25% | 59% | 26% |

Texture, absorption, anomalous scattering and diffuse scattering are left out. With the force constants interpolated between the supercell's own wave vectors, S26 has imaginary modes down to 2.44i THz, which are left out of any sum that meets them. At q = (1/2, 0, 1/2) in the conventional cell's reciprocal axes, interpolation gives 2.44i THz, and a supercell that holds that wave vector gives 2.30i THz. So the structure may distort when cold, and values that hang on the lowest modes are unsure. In S26 57% of the rms force at 100 K isn't harmonic, so its values at that temperature and above are rough. No separate long-range electric term is added to the phonons, so the splitting of longitudinal from transverse optical modes is missing at Γ and rough near it. Ordinary hydrogen gives neutrons a large incoherent background, and the deuteride's strengths would differ.
